# The statistical mechanics of K2Ca2Ge3F18

The nominal charges in K2Ca2Ge3F18 are K +1, Ca +2, Ge +4 and F -1. This works out the orderings within each of its polymorphs, which polymorph is lowest at each temperature, and whether it would split into other compounds. These energies come from a learned interatomic potential, not from DFT, and are for static structures at zero pressure. Heights are in meV per atom above the lowest state that the search found. A structure is given by its space group, its conventional cell in Å and degrees, and one atom of each site, with its Wyckoff position and fractional coordinates. Wave vectors and meshes refer to the primitive cell that was calculated, which isn't always the one printed. An atom's neighbours are those within 1.2 times the distance of its nearest, with each distance scaled by the two atoms' covalent radii, and any within the sum of those radii.

## Exchanges

The energy in eV to exchange two atoms and relax, from the cheapest to the dearest exchange tried:
In S1, in a cell of 50 atoms: K with Ca, 0.90 to 1.47; K with Ge, 7.64 to 12.19; Ca with Ge, 3.33 to 11.51.
In S2, in a cell of 50 atoms: K with Ca, 0.50 to 1.12; K with Ge, 7.55 to 12.29; Ca with Ge, 3.12 to 11.53.
In S3, in a cell of 50 atoms: K with Ca, 0.45 to 0.84; K with Ge, 7.56 to 12.16; Ca with Ge, 2.71 to 11.17.
In S11, in a cell of 50 atoms: K with Ca, 0.36 to 0.60; K with Ge, 7.73 to 11.90; Ca with Ge, 3.04 to 10.04.

## Framework F1

Framework F1 was taken from state S2. In its cell of 50 atoms, K and Ca share sites, which gives 70 arrangements. With the shared sites taken as alike it has space group P21, and 2 symmetry operations map the cell on itself. Symmetry leaves 38 distinct ones, and all were relaxed. In 23 the atoms left the framework as they relaxed.

At 300 K, kT = 0.02585 eV. For F1, the 10 largest terms g exp(−ΔE/kT), with ΔE in eV for the cell of 50 atoms above its lowest ordering, and g the number of arrangements that an ordering stands for:
1 × exp(−0.0000/0.02585) = 1
2 × exp(−0.7781/0.02585) = 1.696e-13
2 × exp(−0.8327/0.02585) = 2.053e-14
2 × exp(−0.8890/0.02585) = 2.321e-15
2 × exp(−0.8988/0.02585) = 1.592e-15
2 × exp(−0.9652/0.02585) = 1.22e-16
2 × exp(−0.9927/0.02585) = 4.203e-17
2 × exp(−1.0457/0.02585) = 5.41e-18
2 × exp(−1.0595/0.02585) = 3.172e-18
1 × exp(−1.0542/0.02585) = 1.951e-18
The other 28 orderings add 0.
Z = 1, so F = −kT ln Z = 0.0000 eV for the cell, or 0.00 meV/atom. The mean ΔE is 0.0000 eV, so S = ln Z + ⟨ΔE⟩/kT = 0.000 + 0.000 = 0.000 k for the cell, against ln 70 = 4.248 k for a random arrangement.

At 900 K, kT = 0.07756 eV. For F1, the 10 largest terms g exp(−ΔE/kT), with ΔE in eV for the cell of 50 atoms above its lowest ordering, and g the number of arrangements that an ordering stands for:
1 × exp(−0.0000/0.07756) = 1
2 × exp(−0.7781/0.07756) = 8.787e-05
2 × exp(−0.8327/0.07756) = 4.346e-05
2 × exp(−0.8890/0.07756) = 2.102e-05
2 × exp(−0.8988/0.07756) = 1.853e-05
2 × exp(−0.9652/0.07756) = 7.873e-06
2 × exp(−0.9927/0.07756) = 5.519e-06
2 × exp(−1.0457/0.07756) = 2.787e-06
2 × exp(−1.0595/0.07756) = 2.332e-06
2 × exp(−1.0779/0.07756) = 1.84e-06
The other 28 orderings add 7.913e-06.
Z = 1, so F = −kT ln Z = 0.0000 eV for the cell, or 0.00 meV/atom. The mean ΔE is 0.0002 eV, so S = ln Z + ⟨ΔE⟩/kT = 0.000 + 0.002 = 0.002 k for the cell, against ln 70 = 4.248 k for a random arrangement.

For F1 against temperature: the mean energy and the free energy of the arrangements (meV/atom above the lowest state, without vibrations), their entropy and heat capacity (k per atom), the lowest ordering's share, and the Warren–Cowley parameters of nearest shared sites (K-Ca), which are negative where unlike neighbours are commoner than by chance. Where the atoms' sizes differ much, that shell can miss the longer bonds, and since the parameters are normalised by the overall composition they can then pass their usual bounds. An ordering's symmetry copies count as arrangements here. A random arrangement's entropy is 0.085 k per atom.
100 K: E 0.0, F 0.0, S 0.000, C 0.000, lowest 100%, α -0.71
200 K: E 0.0, F 0.0, S 0.000, C 0.000, lowest 100%, α -0.71
300 K: E 0.0, F 0.0, S 0.000, C 0.000, lowest 100%, α -0.71
450 K: E 0.0, F 0.0, S 0.000, C 0.000, lowest 100%, α -0.71
600 K: E 0.0, F 0.0, S 0.000, C 0.000, lowest 100%, α -0.71
750 K: E 0.0, F 0.0, S 0.000, C 0.000, lowest 100%, α -0.71
900 K: E 0.0, F 0.0, S 0.000, C 0.000, lowest 100%, α -0.71
1050 K: E 0.0, F 0.0, S 0.000, C 0.002, lowest 100%, α -0.71
1200 K: E +0.1, F 0.0, S 0.001, C 0.005, lowest 100%, α -0.71
1500 K: E +0.3, F 0.0, S 0.003, C 0.019, lowest 98%, α -0.70; 1.1% has left the framework
1800 K: E +1.1, F -0.2, S 0.008, C 0.043, lowest 94%, α -0.69; 3.4% has left the framework

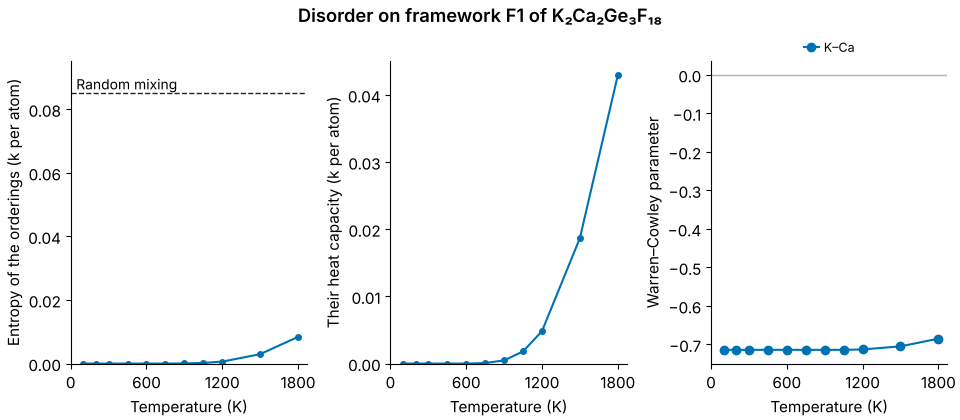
The orderings of framework F1 in equilibrium, without vibrations. Their entropy is 0.000 k per atom at 300 K and 0.000 at 900 K, against 0.085 for random mixing. A negative Warren–Cowley parameter means that unlike neighbours are commoner than by chance.

The lowest ordering of F1:
P1; a 4.834, b 9.242, c 15.668, α 90.0, β 83.8, γ 90.0
K 0.617 0.813 0.929
K 0.118 0.689 0.429
K 0.343 0.189 0.072
K 0.844 0.312 0.572
Ca 0.645 0.352 0.845
Ca 0.146 0.150 0.344
Ca 0.816 0.852 0.656
Ca 0.315 0.650 0.157
Ge 0.194 0.564 0.691
Ge 0.694 0.938 0.191
Ge 0.267 0.064 0.810
Ge 0.767 0.438 0.310
Ge 0.980 0.501 0.001
Ge 0.481 0.001 0.501
F 0.359 0.952 0.401
F 0.493 0.803 0.252
F 0.603 0.050 0.600
F 0.088 0.015 0.721
F 0.101 0.452 0.100
F 0.596 0.567 0.380
F 0.372 0.515 0.780
F 0.858 0.550 0.901
F 0.959 0.380 0.399
F 0.013 0.199 0.841
F 0.503 0.880 0.102
F 0.448 0.699 0.660
F 0.034 0.569 0.278
F 0.586 0.487 0.222
F 0.925 0.433 0.723
F 0.365 0.435 0.622
F 0.427 0.070 0.223
F 0.874 0.987 0.279
F 0.096 0.935 0.879
F 0.535 0.933 0.778
F 0.865 0.067 0.121
F 0.457 0.122 0.899
F 0.968 0.303 0.249
F 0.004 0.622 0.602
F 0.181 0.914 0.555
F 0.667 0.835 0.506
F 0.294 0.166 0.495
F 0.781 0.087 0.446
F 0.793 0.336 0.995
F 0.279 0.414 0.947
F 0.679 0.588 0.055
F 0.166 0.666 0.006
F 0.947 0.802 0.160
F 0.993 0.699 0.752
F 0.514 0.302 0.341
F 0.467 0.199 0.749
K has 8 F at 2.61–3.01 Å; Ca has 8 F at 2.26–2.55 Å; Ge has 6 F at 1.76–1.83 Å.
Volume 13.92 Å³/atom. Energy 0.0 meV/atom.

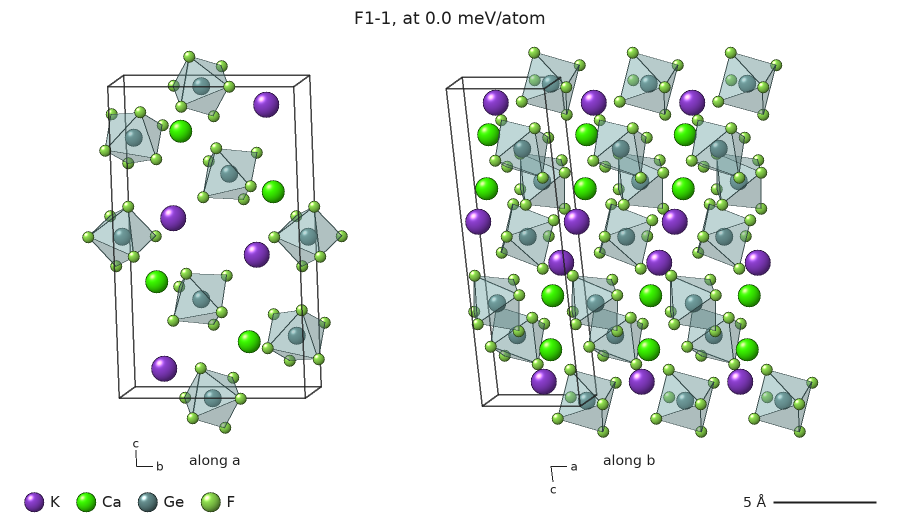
F1-1, at 0.0 meV/atom, seen along a (left) and along b (right), with its conventional cell outlined. Polyhedra are drawn round Ge, and the bonds of K and Ca are left out.

The special quasirandom structure of F1, relaxed:
P1; a 4.878, b 9.470, c 15.827, α 90.3, β 97.5, γ 93.7
K 0.939 0.722 0.111
K 0.079 0.807 0.627
K 0.861 0.893 0.350
K 0.213 0.207 0.700
Ca 0.360 0.105 0.964
Ca 0.002 0.363 0.478
Ca 0.250 0.621 0.851
Ca 0.840 0.315 0.204
Ge 0.639 0.510 0.663
Ge 0.384 0.028 0.169
Ge 0.722 0.932 0.839
Ge 0.344 0.508 0.320
Ge 0.892 0.425 0.971
Ge 0.577 0.078 0.500
F 0.766 0.152 0.417
F 0.617 0.108 0.254
F 0.413 0.023 0.589
F 0.859 0.973 0.746
F 0.797 0.443 0.077
F 0.632 0.444 0.385
F 0.435 0.504 0.751
F 0.015 0.411 0.871
F 0.199 0.565 0.410
F 0.978 0.809 0.871
F 0.575 0.150 0.101
F 0.351 0.419 0.598
F 0.139 0.341 0.331
F 0.465 0.427 0.228
F 0.921 0.607 0.731
F 0.521 0.675 0.630
F 0.613 0.896 0.156
F 0.193 0.915 0.229
F 0.938 0.070 0.897
F 0.460 0.059 0.823
F 0.183 0.971 0.069
F 0.577 0.895 0.939
F 0.044 0.548 0.245
F 0.840 0.512 0.576
F 0.825 0.193 0.568
F 0.355 0.220 0.483
F 0.807 0.939 0.513
F 0.357 0.970 0.424
F 0.156 0.567 0.995
F 0.666 0.560 0.933
F 0.113 0.292 0.012
F 0.615 0.298 0.940
F 0.154 0.165 0.176
F 0.764 0.349 0.700
F 0.513 0.671 0.303
F 0.483 0.799 0.789
K has 6 to 8 F at 2.49–3.02 Å (uncounted ones from 3.02); Ca has 7 or 8 F at 2.20–2.52 Å; Ge has 6 F at 1.74–1.86 Å.
Volume 14.46 Å³/atom. Energy +23.0 meV/atom.

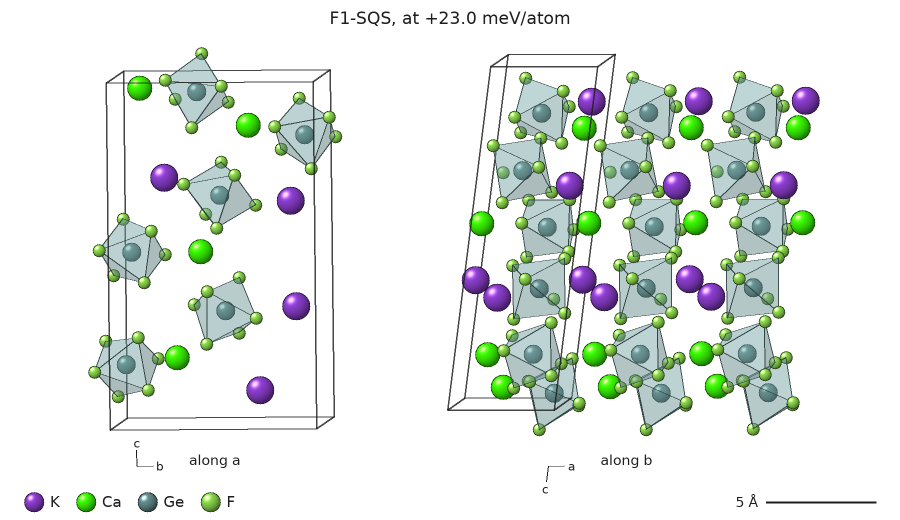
F1-SQS, at +23.0 meV/atom, seen along a (left) and along b (right), with its conventional cell outlined. Polyhedra are drawn round Ge, and the bonds of K and Ca are left out.

## Framework F2

Framework F2 was taken from state S3. In its cell of 50 atoms, K and Ca share sites, which gives 70 arrangements. With the shared sites taken as alike it has space group P21/c, and 4 symmetry operations map the cell on itself. Symmetry leaves 22 distinct ones, and all were relaxed. In 15 the atoms left the framework as they relaxed.

At 300 K, kT = 0.02585 eV. For F2, the 10 largest terms g exp(−ΔE/kT), with ΔE in eV for the cell of 50 atoms above its lowest ordering, and g the number of arrangements that an ordering stands for:
1 × exp(−0.0000/0.02585) = 1
2 × exp(−0.1434/0.02585) = 0.007814
4 × exp(−0.4505/0.02585) = 1.084e-07
4 × exp(−0.5566/0.02585) = 1.785e-09
4 × exp(−0.5674/0.02585) = 1.178e-09
4 × exp(−0.5848/0.02585) = 5.996e-10
4 × exp(−0.5947/0.02585) = 4.096e-10
4 × exp(−0.6693/0.02585) = 2.282e-11
4 × exp(−0.6841/0.02585) = 1.29e-11
2 × exp(−0.6837/0.02585) = 6.537e-12
The other 12 orderings add 4.189e-12.
Z = 1.008, so F = −kT ln Z = -0.0002 eV for the cell, or 0.00 meV/atom. The mean ΔE is 0.0011 eV, so S = ln Z + ⟨ΔE⟩/kT = 0.008 + 0.043 = 0.051 k for the cell, against ln 70 = 4.248 k for a random arrangement.

At 900 K, kT = 0.07756 eV. For F2, the 10 largest terms g exp(−ΔE/kT), with ΔE in eV for the cell of 50 atoms above its lowest ordering, and g the number of arrangements that an ordering stands for:
1 × exp(−0.0000/0.07756) = 1
2 × exp(−0.1434/0.07756) = 0.315
4 × exp(−0.4505/0.07756) = 0.01201
4 × exp(−0.5566/0.07756) = 0.003057
4 × exp(−0.5674/0.07756) = 0.002661
4 × exp(−0.5848/0.07756) = 0.002125
4 × exp(−0.5947/0.07756) = 0.001871
4 × exp(−0.6693/0.07756) = 0.0007147
4 × exp(−0.6841/0.07756) = 0.0005909
4 × exp(−0.7141/0.07756) = 0.0004011
The other 12 orderings add 0.0004826.
Z = 1.339, so F = −kT ln Z = -0.0226 eV for the cell, or -0.45 meV/atom. The mean ΔE is 0.0431 eV, so S = ln Z + ⟨ΔE⟩/kT = 0.292 + 0.555 = 0.847 k for the cell, against ln 70 = 4.248 k for a random arrangement.

For F2 against temperature: the mean energy and the free energy of the arrangements (meV/atom above the lowest state, without vibrations), their entropy and heat capacity (k per atom), the lowest ordering's share, and the Warren–Cowley parameters of nearest shared sites (K-Ca), which are negative where unlike neighbours are commoner than by chance. Where the atoms' sizes differ much, that shell can miss the longer bonds, and since the parameters are normalised by the overall composition they can then pass their usual bounds. An ordering's symmetry copies count as arrangements here. A random arrangement's entropy is 0.085 k per atom.
100 K: E +10.1, F +10.1, S 0.000, C 0.000, lowest 100%, α -0.69
200 K: E +10.1, F +10.1, S 0.000, C 0.001, lowest 100%, α -0.69
300 K: E +10.1, F +10.1, S 0.001, C 0.005, lowest 99%, α -0.69
450 K: E +10.2, F +10.0, S 0.004, C 0.012, lowest 95%, α -0.69; 4.7% has left the framework
600 K: E +10.4, F +9.9, S 0.009, C 0.017, lowest 89%, α -0.68; 11% has left the framework
750 K: E +10.6, F +9.8, S 0.013, C 0.020, lowest 82%, α -0.66; 18% has left the framework
900 K: E +10.9, F +9.6, S 0.017, C 0.027, lowest 75%, α -0.65; 25% has left the framework
1050 K: E +11.3, F +9.4, S 0.022, C 0.035, lowest 68%, α -0.63; 31% has left the framework
1200 K: E +11.9, F +9.1, S 0.027, C 0.045, lowest 61%, α -0.61; 36% has left the framework
1500 K: E +13.2, F +8.2, S 0.039, C 0.057, lowest 49%, α -0.55; 45% has left the framework
1800 K: E +14.7, F +7.1, S 0.049, C 0.057, lowest 38%, α -0.49; 51% has left the framework

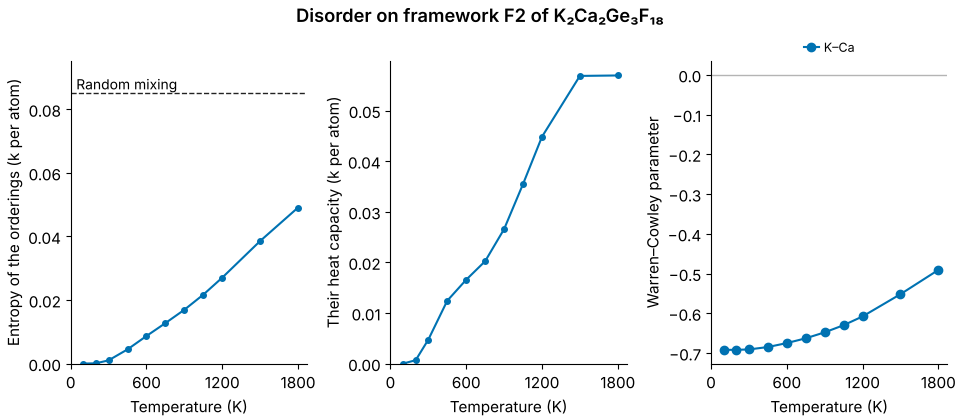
The orderings of framework F2 in equilibrium, without vibrations. Their entropy is 0.001 k per atom at 300 K and 0.017 at 900 K, against 0.085 for random mixing. A negative Warren–Cowley parameter means that unlike neighbours are commoner than by chance; up to 51% of the weight is on orderings that left the framework.

The lowest ordering of F2:
P21/c; a 4.900, b 9.617, c 15.242, α 90.0, β 102.5, γ 90.0
K 4e 0.999 0.313 0.571
Ca 4e 0.002 0.897 0.670
Ge 4e 0.498 0.079 0.809
Ge 2d 0.500 0.000 0.500
F 4e 0.717 0.422 0.097
F 4e 0.718 0.287 0.285
F 4e 0.728 0.599 0.800
F 4e 0.716 0.800 0.149
F 4e 0.709 0.447 0.418
F 4e 0.729 0.062 0.176
F 4e 0.296 0.048 0.235
F 4e 0.689 0.406 0.931
F 4e 0.251 0.363 0.987
K has 7 F at 2.58–2.96 Å; Ca has 8 F at 2.25–2.47 Å; Ge has 6 F at 1.77–1.81 Å.
Volume 14.03 Å³/atom. Energy +10.1 meV/atom.

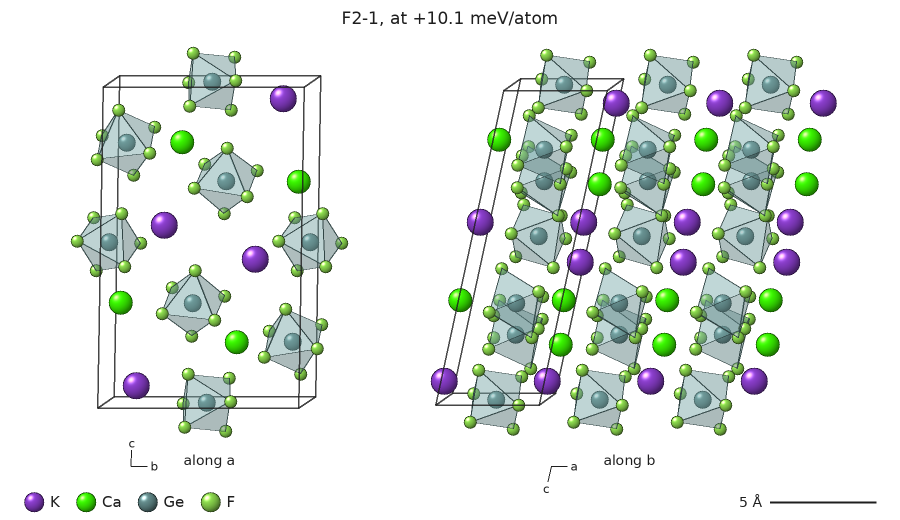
F2-1, at +10.1 meV/atom, seen along a (left) and along b (right), with its conventional cell outlined. Polyhedra are drawn round Ge, and the bonds of K and Ca are left out.

The special quasirandom structure of F2, relaxed:
P1; a 4.793, b 9.528, c 15.554, α 90.3, β 94.2, γ 93.2
K 0.058 0.276 0.084
K 0.736 0.269 0.523
K 0.835 0.835 0.704
K 0.286 0.117 0.332
Ca 0.002 0.865 0.982
Ca 0.334 0.668 0.487
Ca 0.199 0.677 0.206
Ca 0.875 0.372 0.816
Ge 0.798 0.472 0.322
Ge 0.390 0.064 0.860
Ge 0.613 0.963 0.164
Ge 0.233 0.496 0.657
Ge 0.448 0.547 0.982
Ge 0.980 0.953 0.497
F 0.801 0.018 0.582
F 0.157 0.188 0.816
F 0.170 0.872 0.415
F 0.436 0.885 0.252
F 0.620 0.529 0.885
F 0.090 0.569 0.750
F 0.986 0.455 0.226
F 0.269 0.564 0.081
F 0.982 0.577 0.585
F 0.357 0.850 0.097
F 0.244 0.080 0.963
F 0.996 0.351 0.381
F 0.000 0.346 0.670
F 0.493 0.413 0.723
F 0.614 0.608 0.265
F 0.076 0.610 0.351
F 0.127 0.922 0.841
F 0.525 0.038 0.760
F 0.381 0.099 0.155
F 0.846 0.066 0.232
F 0.614 0.934 0.907
F 0.784 0.016 0.071
F 0.353 0.427 0.560
F 0.630 0.517 0.417
F 0.770 0.040 0.418
F 0.220 0.103 0.502
F 0.739 0.798 0.488
F 0.195 0.856 0.572
F 0.252 0.685 0.938
F 0.722 0.672 0.020
F 0.169 0.425 0.939
F 0.617 0.406 0.031
F 0.644 0.203 0.890
F 0.538 0.346 0.287
F 0.461 0.646 0.644
F 0.841 0.818 0.169
K has 6 to 9 F at 2.54–3.06 Å; Ca has 7 or 8 F at 2.25–2.56 Å; Ge has 6 F at 1.74–1.85 Å.
Volume 14.15 Å³/atom. Energy +23.0 meV/atom.

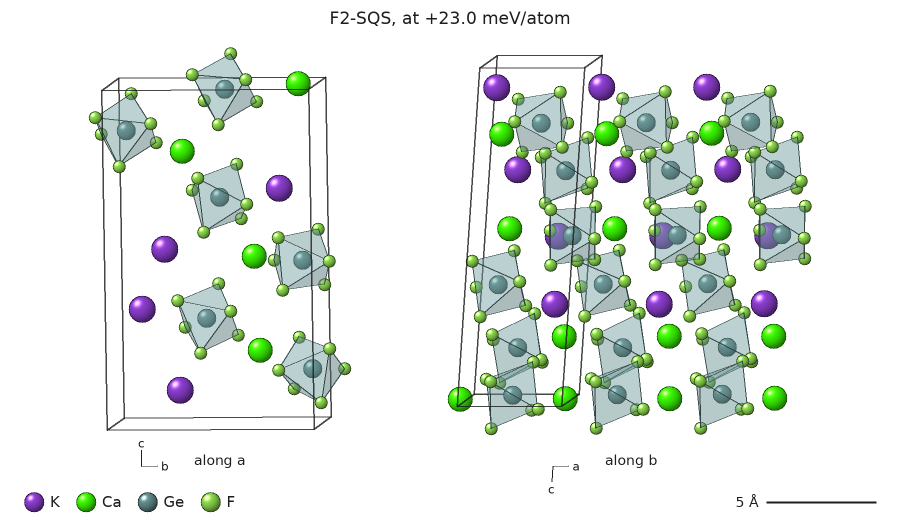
F2-SQS, at +23.0 meV/atom, seen along a (left) and along b (right), with its conventional cell outlined. Polyhedra are drawn round Ge, and the bonds of K and Ca are left out.

## Framework F3

Framework F3 was taken from state S11. In its cell of 50 atoms, K and Ca share sites, which gives 70 arrangements. With the shared sites taken as alike it has space group P21/c, and 4 symmetry operations map the cell on itself. Symmetry leaves 22 distinct ones, and all were relaxed. In 12 the atoms left the framework as they relaxed.

At 300 K, kT = 0.02585 eV. For F3, the 10 largest terms g exp(−ΔE/kT), with ΔE in eV for the cell of 50 atoms above its lowest ordering, and g the number of arrangements that an ordering stands for:
2 × exp(−0.0000/0.02585) = 2
1 × exp(−0.6065/0.02585) = 6.463e-11
2 × exp(−0.7705/0.02585) = 2.281e-13
4 × exp(−0.8398/0.02585) = 3.119e-14
4 × exp(−0.9502/0.02585) = 4.359e-16
4 × exp(−0.9652/0.02585) = 2.44e-16
4 × exp(−1.0606/0.02585) = 6.092e-18
4 × exp(−1.0681/0.02585) = 4.558e-18
4 × exp(−1.0693/0.02585) = 4.351e-18
4 × exp(−1.1104/0.02585) = 8.875e-19
The other 12 orderings add 0.
Z = 2, so F = −kT ln Z = -0.0179 eV for the cell, or -0.36 meV/atom. The mean ΔE is 0.0000 eV, so S = ln Z + ⟨ΔE⟩/kT = 0.693 + 0.000 = 0.693 k for the cell, against ln 70 = 4.248 k for a random arrangement.

At 900 K, kT = 0.07756 eV. For F3, the 10 largest terms g exp(−ΔE/kT), with ΔE in eV for the cell of 50 atoms above its lowest ordering, and g the number of arrangements that an ordering stands for:
2 × exp(−0.0000/0.07756) = 2
1 × exp(−0.6065/0.07756) = 0.0004013
2 × exp(−0.7705/0.07756) = 9.698e-05
4 × exp(−0.8398/0.07756) = 7.932e-05
4 × exp(−0.9502/0.07756) = 1.911e-05
4 × exp(−0.9652/0.07756) = 1.575e-05
4 × exp(−1.0606/0.07756) = 4.602e-06
4 × exp(−1.0681/0.07756) = 4.178e-06
4 × exp(−1.0693/0.07756) = 4.114e-06
4 × exp(−1.1104/0.07756) = 2.422e-06
The other 12 orderings add 2.093e-06.
Z = 2.001, so F = −kT ln Z = -0.0538 eV for the cell, or -1.08 meV/atom. The mean ΔE is 0.0002 eV, so S = ln Z + ⟨ΔE⟩/kT = 0.693 + 0.003 = 0.696 k for the cell, against ln 70 = 4.248 k for a random arrangement.

For F3 against temperature: the mean energy and the free energy of the arrangements (meV/atom above the lowest state, without vibrations), their entropy and heat capacity (k per atom), the lowest ordering's share, and the Warren–Cowley parameters of nearest shared sites (K-Ca), which are negative where unlike neighbours are commoner than by chance. Where the atoms' sizes differ much, that shell can miss the longer bonds, and since the parameters are normalised by the overall composition they can then pass their usual bounds. An ordering's symmetry copies count as arrangements here. A random arrangement's entropy is 0.085 k per atom.
100 K: E 0.0, F -0.1, S 0.014, C 0.000, lowest 100%, α -1.00; 100% has left the framework
200 K: E 0.0, F -0.2, S 0.014, C 0.000, lowest 100%, α -1.00; 100% has left the framework
300 K: E 0.0, F -0.3, S 0.014, C 0.000, lowest 100%, α -1.00; 100% has left the framework
450 K: E 0.0, F -0.5, S 0.014, C 0.000, lowest 100%, α -1.00; 100% has left the framework
600 K: E 0.0, F -0.7, S 0.014, C 0.000, lowest 100%, α -1.00; 100% has left the framework
750 K: E 0.0, F -0.9, S 0.014, C 0.000, lowest 100%, α -1.00; 100% has left the framework
900 K: E 0.0, F -1.1, S 0.014, C 0.001, lowest 100%, α -1.00; 100% has left the framework
1050 K: E 0.0, F -1.2, S 0.014, C 0.002, lowest 100%, α -1.00; 100% has left the framework
1200 K: E +0.1, F -1.4, S 0.014, C 0.004, lowest 100%, α -1.00; 100% has left the framework
1500 K: E +0.3, F -1.8, S 0.016, C 0.012, lowest 99%, α -0.99; 99% has left the framework
1800 K: E +0.8, F -2.3, S 0.019, C 0.027, lowest 96%, α -0.97; 97% has left the framework

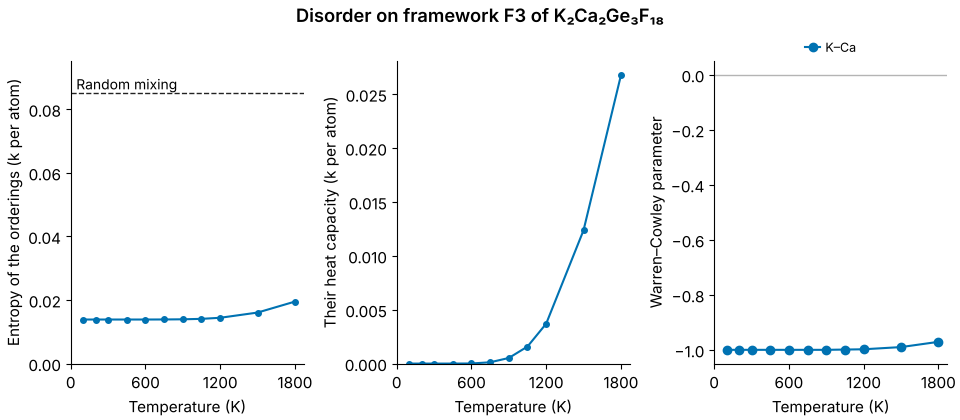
The orderings of framework F3 in equilibrium, without vibrations. Their entropy is 0.014 k per atom at 300 K and 0.014 at 900 K, against 0.085 for random mixing. A negative Warren–Cowley parameter means that unlike neighbours are commoner than by chance; up to 100% of the weight is on orderings that left the framework.

The lowest ordering of F3:
Pc; a 4.835, b 9.248, c 15.884, α 90.0, β 101.4, γ 90.0
K 2a 0.566 0.061 0.839
K 2a 0.434 0.562 0.481
Ca 2a 0.509 0.601 0.754
Ca 2a 0.492 0.101 0.566
Ge 2a 0.001 0.250 0.410
Ge 2a 0.904 0.813 0.600
Ge 2a 0.097 0.313 0.720
F 2a 0.830 0.736 0.131
F 2a 0.808 0.585 0.905
F 2a 0.375 0.628 0.309
F 2a 0.625 0.871 0.512
F 2a 0.223 0.299 0.510
F 2a 0.765 0.052 0.162
F 2a 0.779 0.799 0.811
F 2a 0.246 0.336 0.356
F 2a 0.669 0.318 0.132
F 2a 0.006 0.315 0.031
F 2a 0.755 0.163 0.464
F 2a 0.193 0.085 0.415
F 2a 0.173 0.765 0.689
F 2a 0.873 0.552 0.251
F 2a 0.235 0.551 0.159
F 2a 0.997 0.816 0.289
F 2a 0.335 0.817 0.188
F 2a 0.127 0.051 0.070
K has 8 F at 2.61–3.03 Å; Ca has 8 F at 2.26–2.55 Å; Ge has 6 F at 1.76–1.83 Å.
Volume 13.93 Å³/atom. Energy 0.0 meV/atom.

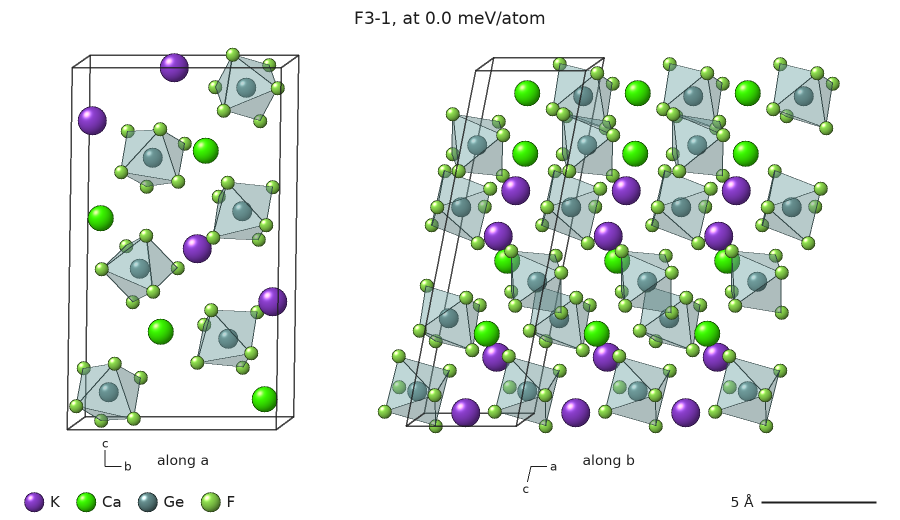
F3-1, at 0.0 meV/atom, seen along a (left) and along b (right), with its conventional cell outlined. Polyhedra are drawn round Ge, and the bonds of K and Ca are left out.

The special quasirandom structure of F3, relaxed:
P1; a 4.705, b 9.461, c 16.384, α 88.8, β 84.4, γ 81.3
K 0.829 0.972 0.278
K 0.499 0.610 0.942
K 0.388 0.882 0.558
K 0.377 0.115 0.061
Ca 0.495 0.050 0.774
Ca 0.449 0.586 0.227
Ca 0.467 0.455 0.717
Ca 0.515 0.398 0.437
Ge 0.007 0.229 0.598
Ge 0.045 0.780 0.099
Ge 0.838 0.681 0.423
Ge 0.990 0.267 0.882
Ge 0.122 0.288 0.254
Ge 0.981 0.751 0.746
F 0.744 0.826 0.830
F 0.820 0.947 0.109
F 0.219 0.674 0.662
F 0.565 0.625 0.496
F 0.389 0.326 0.176
F 0.773 0.236 0.971
F 0.257 0.239 0.509
F 0.857 0.271 0.341
F 0.722 0.392 0.837
F 0.674 0.576 0.352
F 0.811 0.710 0.180
F 0.263 0.112 0.651
F 0.869 0.125 0.829
F 0.282 0.129 0.906
F 0.732 0.355 0.555
F 0.130 0.380 0.639
F 0.874 0.711 0.022
F 0.288 0.850 0.026
F 0.597 0.834 0.396
F 0.968 0.781 0.495
F 0.287 0.609 0.101
F 0.098 0.710 0.340
F 0.235 0.286 0.788
F 0.742 0.231 0.687
F 0.791 0.883 0.683
F 0.224 0.873 0.761
F 0.744 0.626 0.728
F 0.173 0.619 0.809
F 0.288 0.407 0.316
F 0.340 0.138 0.293
F 0.891 0.441 0.221
F 0.978 0.177 0.190
F 0.243 0.824 0.183
F 0.885 0.084 0.555
F 0.130 0.402 0.929
F 0.059 0.519 0.451
K has 6 to 8 F at 2.54–3.00 Å (uncounted ones from 3.06); Ca has 7 or 8 F at 2.25–2.68 Å; Ge has 6 F at 1.74–1.86 Å.
Volume 14.35 Å³/atom. Energy +28.7 meV/atom.

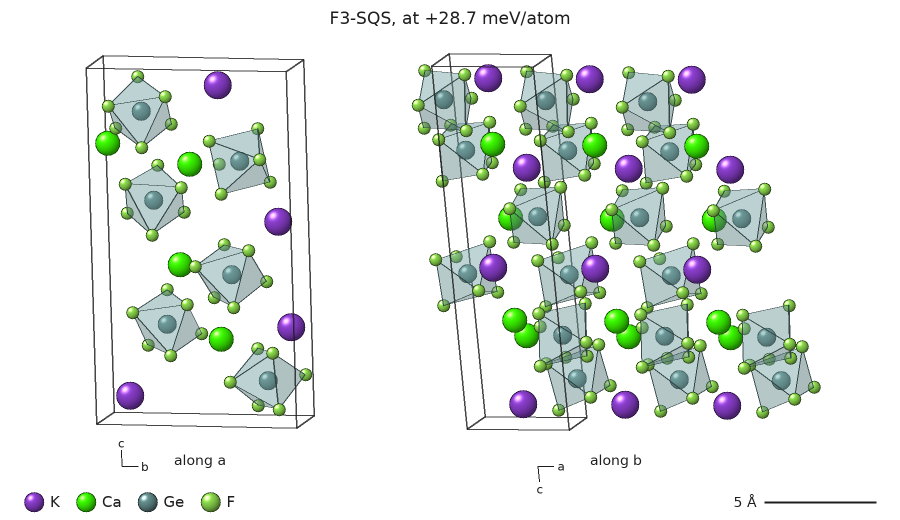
F3-SQS, at +28.7 meV/atom, seen along a (left) and along b (right), with its conventional cell outlined. Polyhedra are drawn round Ge, and the bonds of K and Ca are left out.

## Competing phases

88 phases of these elements were relaxed in the same potential. They are known or predicted structures, some with an element swapped. The lowest mixture of them with the composition K2Ca2Ge3F18, by shares of the atoms, with formation energies in eV per atom:
0.3600 of K2GeF6 (P-3m1), -2.9867
0.6400 of CaGeF6 (R-3), -3.2942
The mixture's formation energy is -3.1835 and that of the lowest state of K2Ca2Ge3F18 is -3.1858 eV per atom, so the crystal lies 2.3 meV/atom below the mixture at 0 K, without zero-point energy. At 0 K in this potential, K2Ca2Ge3F18 is stable against decomposition into K2GeF6 and CaGeF6. A competing phase that the list lacks would raise that height.

Other phases, with the space group that each started in, its formation energy in eV per atom and its height in meV per atom above that mixture's plane, which isn't unique, as the mixture has fewer phases than elements:
CaF2 (Fm-3m) -4.237, 0
Ge (Fd-3m) 0.000, 0
CaGeF6 (Fm-3m) -3.291, +3
K2GeF6 (P63mc) -2.983, +4
Ge (P63/mmc) 0.008, +8
K2GeF6 (Fm-3m) -2.975, +12
Ge (P63/mmc) 0.018, +18
CaF2 (Pnma) -4.193, +43
KGeF5 (P212121) -2.849, +45
CaGe2F10 (Pc) -3.023, +54
CaGe2F6 (P-1) -2.872, +56
CaGeF6 (R-3m) -3.233, +61
KGeF5 (C2/c) -2.827, +67
K3GeF7 (P4/mbm) -2.965, +81
KGeF3 (P21/m) -2.604, +84
Ge3F8 (P21/c) -2.360, +121
Ge5F12 (P21/c) -2.286, +122
Ge7F16 (Cc) -2.249, +124
GeF2 (P212121) -2.139, +134
GeF2 (P41212) -2.139, +135
GeF2 (Pnma) -2.135, +138
KCaF3 (P21/m) -3.706, +160
KCaF3 (Pnma) -3.706, +160
GeF3 (P-1) -2.391, +167
GeF3 (Fm-3m) -2.380, +178
K2Ca3F8 (C2/m) -3.759, +192
KCaF3 (Pm-3m) -3.672, +194
GeF3 (P42/mcm) -2.363, +195
GeF4 (I-43m) -2.532, +196
GeF4 (Cmce) -2.508, +221
K3Ca2F7 (I4/mmm) -3.537, +236
GeF4 (I4/mmm) -2.491, +238
K2CaF4 (I4/mmm) -3.439, +268
K4CaF6 (R-3c) -3.240, +322
KF (Fm-3m) -2.916, +393
K4Ge23 (Pm-3n) -0.060, +415
K3Ge17 (Fd-3m) -0.049, +432
K3Ca4F12 (Im-3) -3.461, +439
KF (Pm-3m) -2.851, +458
K6GeF12 (R-3) -2.572, +595
K2GeF8 (C2/m) -2.418, +646
K2F3 (Imma) -2.252, +1078
Ca3Ge8 (P-1) -0.344, +1262
KGe (P-43n) -0.221, +1382
KGe (P21/c) -0.213, +1391
KGe (I41/acd) -0.213, +1391
CaGe2 (R-3m) -0.502, +1461
CaGe2 (R-3m) -0.492, +1471
CaGe2 (P63mc) -0.492, +1471
KF2 (C2) -1.854, +1489
CaGe2 (C2/m) -0.468, +1495
KF2 (I4/mmm) -1.841, +1503
KF2 (P42/mnm) -1.764, +1579
Ca3Ge5 (P-62m) -0.490, +1718
Ca3Ge5 (Cmcm) -0.483, +1725
Ca3Ge4 (P63/m) -0.581, +1942
KF3 (Pnma) -1.406, +1954
KF3 (P212121) -1.395, +1965
KF3 (P212121) -1.394, +1966
KF3 (P212121) -1.387, +1973
Ca3Ge4 (P42/mnm) -0.546, +1978
CaGe (Cmcm) -0.678, +2267
Ca5Ge3F (I4/mcm) -1.256, +2395
KF5 (I41/amd) -0.876, +2501
Ca7Ge6 (Pnma) -0.658, +2513
Ca5Ge4 (Pnma) -0.637, +2635
Ca10Ge6F (I-42m) -0.973, +2691
Ca5Ge3 (I4/mcm) -0.659, +3022
Ca5Ge3 (P4/ncc) -0.659, +3022
K (Fm-3m) 0.000, +3208
K (R-3m) 0.001, +3209
K (P63/mmc) 0.001, +3209
K (Im-3m) 0.003, +3211
Ca2Ge (Fm-3m) -0.648, +3278
Ca2Ge (Pnma) -0.647, +3278
Ca2Ge (P63/mmc) -0.586, +3340
F2 (C2/c) 0.000, +3411
F2 (Cmce) 0.001, +3412
F2 (C2/m) 0.002, +3413
Ca (Fm-3m) 0.000, +5889
Ca (P63/mmc) 0.002, +5891
Ca (Im-3m) 0.017, +5906

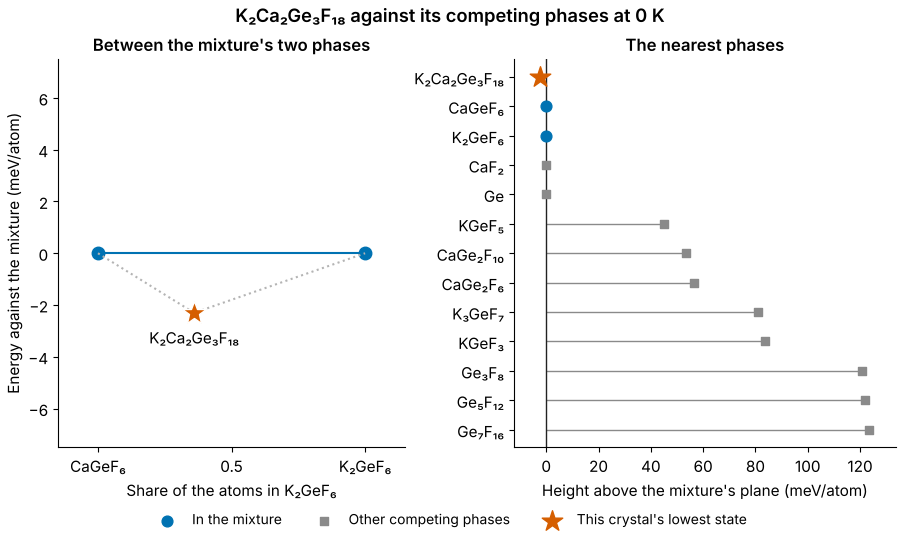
At 0 K the lowest state of K2Ca2Ge3F18 lies 2.3 meV/atom below the lowest mixture of the competing phases that were tried, which by shares of the atoms is 64% CaGeF6 and 36% K2GeF6. On the right, the lowest form of each nearby phase is set against a plane through the mixture's energies. With fewer phases than elements that plane isn't unique, so the other phases' heights depend on its choice.

## The polymorphs against temperature

A polymorph is one ordered structure, or one framework with all its orderings, and states of nearly the same structure count as one. Its free energy is its static energy, with the free energy of its own orderings if it has any, plus harmonic vibrations, which for a framework are interpolated between those of up to three orderings. The symmetry copies of a framework's lowest ordering don't count as entropy in it. Polymorphs don't mix: at each temperature the crystal takes the one of lowest free energy. The harmonic estimate flatters floppy frameworks, above all when hot, and knows nothing of melting. Orderings are worked out for only a few frameworks at most, so any other polymorph has no entropy of mixing, and its free energy is an upper bound.

The polymorphs in order of free energy at 300 K, with the space group (at a tolerance of its own, so it can differ from the other tables') and the volume in Å³/atom of the lowest state, and the energy in meV per atom above the products: static, and then the free energy at 100, 300, 600 and 900 K:
F3-1, P21/c, 13.92: -2.3; -1.7, -1.0, +0.6, +28.0 (orderings of one framework, which takes in F1; vibrations borrowed from the most alike state)
S14, Fdd2, 14.51: +10.2; +9.6, +8.8, +7.7, +32.4
F2, P21/c, 14.03: +7.8; +8.2, +8.8, +10.1, +37.0 (orderings of one framework)
S19, Cc, 14.14: +10.4; +10.0, +9.2, +8.2, +33.0
S23, P1, 14.24: +10.8; +10.3, +9.3, +8.1, +32.8
S16, Cc, 14.06: +10.3; +10.0, +9.3, +8.4, +32.8
S26, Cc, 14.01: +11.3; +10.8, +9.8, +8.5, +33.1
S27, Cc, 14.49: +11.4; +10.8, +9.8, +8.5, +33.0
S55, P1, 14.33: +13.1; +12.0, +9.8, +6.8, +29.7
S22, P1, 13.95: +10.7; +10.5, +10.0, +9.6, +35.0
S49, C2, 14.09: +12.8; +12.0, +10.4, +8.3, +32.1
S24, P1, 13.92: +11.0; +11.0, +10.7, +10.7, +36.5
S60, P1, 14.60: +13.4; +12.5, +10.7, +8.3, +31.7
S57, P1, 14.21: +13.3; +12.5, +10.9, +8.8, +32.5
S69, P1, 14.34: +13.8; +12.8, +11.1, +8.7, +32.2
F3, P21/c, 14.18: +9.8; +10.4, +11.2, +12.7, +39.7 (orderings of one framework)
S91, P1, 14.58: +14.5; +13.3, +11.2, +8.2, +31.1
S17, P21/c, 13.69: +10.4; +11.0, +11.6, +13.1, +40.4
S137, P1, 14.36: +16.1; +14.8, +12.5, +9.2, +31.7 (soft modes, so its free energy is rough)
S147, P1, 14.56: +16.5; +15.1, +12.5, +8.9, +31.1 (soft modes, so its free energy is rough)
S806, P1, 15.54: +34.3; +34.2, +33.9, +33.9, +59.6 (vibrations borrowed from the most alike state)

Would K2Ca2Ge3F18 split into other compounds? At each temperature in K, its lowest polymorph, that polymorph's free energy in meV per atom above the products', so that it splits where this is positive, and the reaction:
0 (static): S1, -2.3; K2Ca2Ge3F18 → K2GeF6 + 2 CaGeF6
100: F3-1, -1.7; K2Ca2Ge3F18 → K2GeF6 + 2 CaGeF6
200: F3-1, -1.4; K2Ca2Ge3F18 → K2GeF6 + 2 CaGeF6
300: F3-1, -1.0; K2Ca2Ge3F18 → K2GeF6 + 2 CaGeF6
450: F3-1, -0.4; K2Ca2Ge3F18 → K2GeF6 + 2 CaGeF6
600: F3-1, +0.6; K2Ca2Ge3F18 → 2 CaGeF6 + K2GeF6
750: F3-1, +6.2; K2Ca2Ge3F18 → 2 CaF2 + K2GeF6 + 2 GeF4 (gas)
900: F3-1, +28.0; K2Ca2Ge3F18 → 2 CaF2 + K2GeF6 + 2 GeF4 (gas)

In this potential, at 100, 200, 300, 450 and 600 K K2Ca2Ge3F18 is within 5 meV/atom of CaGeF6 and K2GeF6, which is taken as too close to call; at 750 and 900 K it is unstable, and would split into CaF2, K2GeF6 and GeF4 gas. The products are the lowest mixture of the competing phases at each temperature, as ordered harmonic solids or ideal gases at 1 bar. There are no liquids, so a temperature at which a gas appears is rough. They form no solid solutions, which flatters a hot crystal. Nothing here says how fast it would split. Among the products at 0 K, CaGeF6 came from a known structure with an element swapped. K2GeF6 had over 1% of imaginary modes in a small supercell, which were counted as real, so the products' free energy is rough.

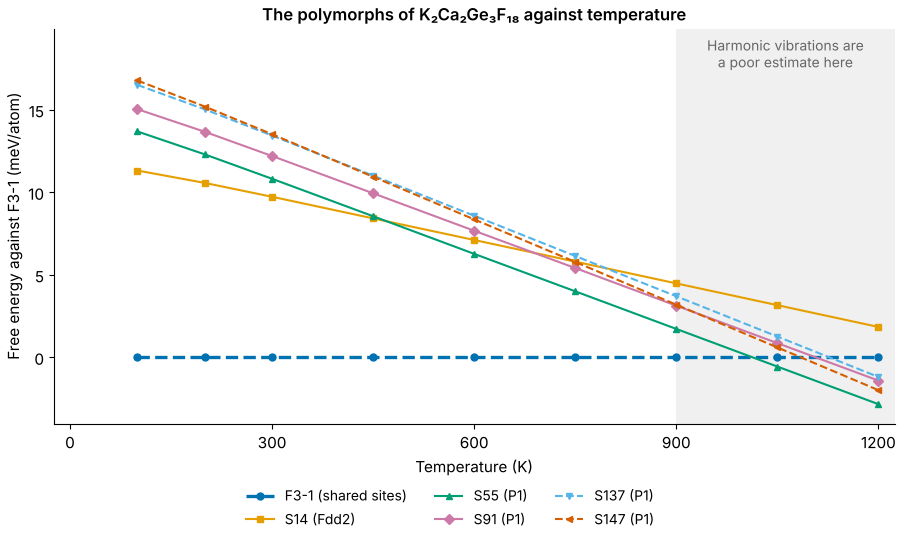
The free energies of the 6 polymorphs that come nearest to the lowest at some temperature up to 900 K, each with harmonic vibrations and any orderings of its own. The lowest is F3-1 from 100 to 900 K. The next is S14 at 300 K, 9.7 meV/atom higher, and S55 at 900 K, 1.7 meV/atom higher. Dashed lines are rough: S137 and S147 owe much to soft modes, where the harmonic estimate is poor, and F3-1 has a like state's vibrations.

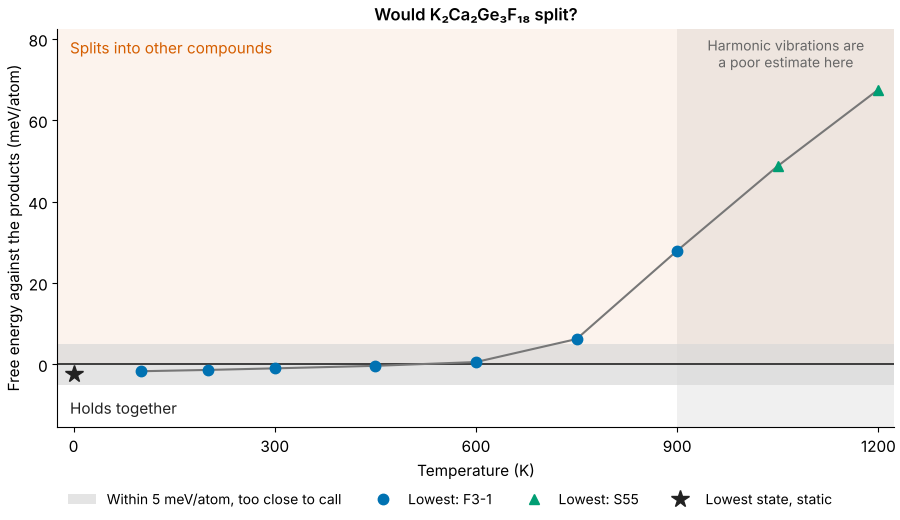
The free energy of the lowest polymorph against the lowest products at each temperature, in the learned potential with harmonic vibrations on both sides. It lies at -1.0 meV/atom at 300 K and +28.0 at 900 K. The products are CaGeF6 and K2GeF6 at 300 K, and CaF2, K2GeF6 and GeF4 gas at 900 K. They form no solid solutions, and nothing is allowed to melt.
